# Optical properties: KAsPo3, polymorph S1

The nominal charges in KAsPo3 are K +1, As +5 and Po -2.

It is one ordered structure, in space group P-1.



### Set-up

The cell has 10 atoms, and these vectors in Å, which fix the axes x, y and z and all fractional coordinates: a₁ = (6.4600, 0.0013, -0.0572); a₂ = (1.6328, 6.4449, 0.0034); a₃ = (2.0113, 2.6969, 8.9210). The ground state is that of r²SCAN+rVV10 in VASP, at 600 eV on a 6×6×4 mesh, with 156 valence electrons.

```
       N       E                     dE             d eps       ncg     rms          rms(c)
DAV:   1    -0.400951901626E+03   -0.40095E+03   -0.24137E+00 18272   0.157E+01    0.145E+00
DAV:   2    -0.400967289035E+03   -0.15387E-01   -0.18110E-01 22400   0.539E+00    0.787E-01
DAV:   3    -0.400969482102E+03   -0.21931E-02   -0.27640E-02 22040   0.148E+00    0.319E-01
DAV:   4    -0.400970376804E+03   -0.89470E-03   -0.45827E-03 21432   0.825E-01    0.829E-02
DAV:   5    -0.400970367913E+03    0.88916E-05   -0.51764E-04 21308   0.509E-01    0.520E-02
DAV:   6    -0.400970366042E+03    0.18710E-05   -0.27487E-04 21848   0.240E-01    0.227E-02
DAV:   7    -0.400970370920E+03   -0.48781E-05   -0.70438E-05 14468   0.115E-01    0.989E-03
DAV:   8    -0.400970373210E+03   -0.22905E-05   -0.33604E-05 10952   0.110E-01    0.259E-03
DAV:   9    -0.400970375992E+03   -0.27813E-05   -0.33104E-05 12952   0.495E-02    0.161E-03
DAV:  10    -0.400970376404E+03   -0.41239E-06   -0.31815E-06 10048   0.166E-02
   1 F= -.40097038E+03 E0= -.40096761E+03  d E =-.553659E-02
```

Its density was then held while many empty bands were found on other meshes. ε₂ is the sum of the squared dipoles of all the vertical transitions at each energy, broadened by Gaussians of 0.2 eV, and ε₁ follows from it by the Kramers–Kronig relation. This treats electrons and holes as independent, so it has no excitons, no local fields and no transitions that need a phonon. These are the optical run's main settings.

```
ENCUT = 600
NBANDS = 195
ISMEAR = 0
SIGMA = 0.2
METAGGA = R2SCAN
LUSE_VDW = True
BPARAM = 11.95
CPARAM = 0.0093
ICHARG = 11
LOPTICS = True
OMEGAMAX = 120
NEDOS = 12001
CSHIFT = 0.01
```

### Convergence

Bands cross the Fermi level, so there is no gap, and the free electrons screen light with a plasma energy ωp, which their velocities at the Fermi level set. The run has no spin. Magnetic order or a larger cell, which it doesn't allow, could open a gap. A run is complete up to its top band's lowest level, measured from the Fermi level, and VASP rounds the number of bands up to suit its processors.

On the 5×5×4 mesh VASP gives this tensor of ωp², in eV²:

```
 plasma frequency squared (from intraband transitions)
      32.786      -1.897      -2.638
      -1.897       9.864      10.186
      -2.638      10.186      10.937
```

On the 6×6×4 mesh VASP gives this tensor of ωp², in eV²:

```
 plasma frequency squared (from intraband transitions)
      13.498      -2.904      -2.797
      -2.904      13.184      12.889
      -2.797      12.889      12.987
```

On the 6×7×5 mesh VASP gives this tensor of ωp², in eV²:

```
 plasma frequency squared (from intraband transitions)
      15.914      -3.919      -3.769
      -3.919      15.131      14.849
      -3.769      14.849      15.007
```

| Mesh | Distinct points | Bands | Complete to (eV) | ωp² along x (eV²) | Along y | Along z |
| --- | --- | --- | --- | --- | --- | --- |
| 5×5×4 | 51 | 208 | 24.05 | 32.79 | 9.86 | 10.94 |
| 6×6×4 | 76 | 208 | 23.9 | 13.50 | 13.18 | 12.99 |
| 6×7×5 | 106 | 208 | 23.87 | 15.91 | 15.13 | 15.01 |

A metal's sums are rough, so the meshes are averaged. The free electrons add −ωp² / (ω (ω + iγ)) to the tensor, with an assumed damping γ of 0.1 eV. VASP's mean ωp² is 15.479 eV², whose root is 3.93 eV. That is rough, and its filling is smeared by 0.2 eV. The calculation of the carriers, which interpolates the bands to a far denser mesh, gave principal plasma energies of 0.608, 4.994 and 6.062 eV. Those are used from here on, along their own axes: 0.608 eV along (0.00, -0.71, 0.71), 4.994 eV along (0.56, 0.59, 0.59) and 6.062 eV along (0.83, -0.39, -0.40).

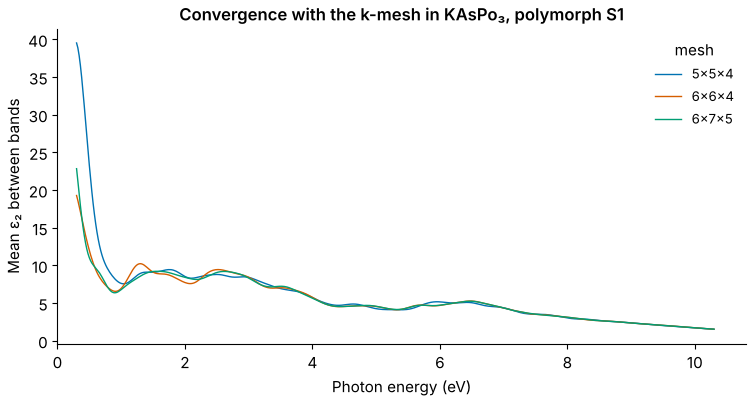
The mean ε₂ of transitions between bands on each k-mesh, as calculated, with no shift and no further smoothing.

### The spectrum

 These are rows of VASP's imaginary part, every 0.1 eV and then every 0.5, on the 6×7×5 mesh, which has only the transitions between bands.

```
  frequency dependent IMAGINARY DIELECTRIC FUNCTION (independent particle, no local field effects) density-density
     E(ev)      X         Y         Z
    0.100000   31.371233   19.342268   13.706094
    0.200000   42.408177   24.750706   18.023439
    0.300000   34.470036   19.290130   14.764819
    0.400000   22.144508   12.512933   10.780542
    0.500000   14.693237    8.859162    9.485876
    0.600000   11.640635    7.638311    9.711147
    0.700000    9.644029    6.576919    9.089300
    0.800000    7.876139    5.175202    7.808539
    0.900000    7.011015    4.360612    7.701801
    1.000000    7.063286    4.232318    9.055157
    1.100000    7.581956    4.189503   10.631506
    1.200000    8.229792    4.077377   11.812162
    1.300000    8.683031    4.054391   12.966515
    1.400000    8.625257    4.164325   14.194310
    1.500000    8.026229    4.386135   15.164472
    1.600000    7.194359    4.622426   15.830665
    1.700000    6.512043    4.697966   16.192253
    1.800000    6.098375    4.569090   16.093754
    1.900000    5.805875    4.373168   15.776186
    2.000000    5.586892    4.201086   15.463940
    2.100000    5.624019    4.060513   14.943471
    2.200000    6.014571    4.027176   14.369804
    2.300000    6.600176    4.183322   14.238553
    2.400000    7.152898    4.488783   14.539011
    2.500000    7.493875    4.854765   14.831019
    2.600000    7.525809    5.277715   14.782905
    2.700000    7.335746    5.817482   14.283371
    2.800000    7.098932    6.480734   13.381017
    2.900000    6.828394    7.127140   12.220752
    3.000000    6.408651    7.532993   11.009537
    3.100000    5.871960    7.620650    9.968944
    3.200000    5.465049    7.485854    9.232880
    3.300000    5.347975    7.293659    8.876568
    3.400000    5.409998    7.197252    8.898411
    3.500000    5.458484    7.174155    9.062692
    3.600000    5.398499    7.002934    8.999070
    3.700000    5.299986    6.567716    8.582217
    3.800000    5.331256    6.009601    7.936353
    3.900000    5.478625    5.496027    7.172743
    4.000000    5.495405    5.089845    6.390074
    4.100000    5.261640    4.796178    5.689892
    4.200000    4.899715    4.658878    5.107104
    4.300000    4.531623    4.755703    4.654594
    4.400000    4.221781    5.051960    4.364363
    4.500000    4.033019    5.380444    4.225207
    4.600000    3.994079    5.584093    4.161912
    4.700000    4.101621    5.662881    4.106923
    4.800000    4.319249    5.686066    4.030852
    4.900000    4.537265    5.583343    3.916912
    5.000000    4.639816    5.303943    3.764394
    5.100000    4.604350    5.013711    3.581112
    5.200000    4.475534    4.861526    3.392763
    5.300000    4.343394    4.829321    3.274479
    5.400000    4.348194    4.901482    3.300662
    5.500000    4.532869    5.118517    3.463907
    5.600000    4.713954    5.421057    3.671763
    5.700000    4.682538    5.633262    3.825027
    5.800000    4.480179    5.679865    3.905140
    5.900000    4.322288    5.670478    3.979946
    6.000000    4.319005    5.724929    4.106511
    6.100000    4.411468    5.858046    4.260159
    6.200000    4.521880    6.025660    4.386461
    6.300000    4.645560    6.177839    4.482433
    6.400000    4.790550    6.266281    4.572948
    6.500000    4.859750    6.229452    4.634696
    6.600000    4.730226    6.061289    4.616052
    6.700000    4.457029    5.862424    4.533245
    6.800000    4.190368    5.664222    4.449435
    6.900000    3.973714    5.391215    4.352322
    7.000000    3.796654    5.050778    4.178692
    7.100000    3.701215    4.737758    3.916057
    7.200000    3.702854    4.494106    3.606262
    7.300000    3.728713    4.277339    3.329740
    7.400000    3.703286    4.057430    3.161456
    7.500000    3.620600    3.864241    3.089381
    7.600000    3.517604    3.727922    3.052995
    7.700000    3.416498    3.642827    3.024802
    7.800000    3.315108    3.576162    2.986406
    7.900000    3.214860    3.488147    2.919845
    8.000000    3.116400    3.383674    2.833390
    8.100000    3.009623    3.303907    2.730288
    8.200000    2.892012    3.253583    2.602860
    8.300000    2.773596    3.208834    2.464962
    8.400000    2.674516    3.159641    2.345400
    8.500000    2.618835    3.103407    2.261202
    8.600000    2.617709    3.027068    2.199270
    8.700000    2.657130    2.910937    2.136620
    8.800000    2.689668    2.765735    2.069867
    8.900000    2.664726    2.637733    2.004678
    9.000000    2.581268    2.557343    1.938982
    9.100000    2.481348    2.514508    1.873262
    9.200000    2.391828    2.476221    1.819183
    9.300000    2.299217    2.427604    1.781948
    9.400000    2.188816    2.391738    1.747608
    9.500000    2.073951    2.376844    1.697591
    9.600000    1.966394    2.352283    1.631191
    9.700000    1.864643    2.299204    1.567322
    9.800000    1.778644    2.223026    1.523281
    9.900000    1.721649    2.128658    1.491347
   10.000000    1.680933    2.028435    1.451335
   10.100000    1.634730    1.940143    1.402419
   10.200000    1.581522    1.854230    1.359281
   10.300000    1.521459    1.749939    1.326420
   10.500000    1.359810    1.535922    1.256684
   11.000000    1.037626    1.226782    1.084349
   11.500000    0.910129    1.011925    0.887630
   12.000000    0.705012    0.881974    0.784230
   12.500000    0.592103    0.754154    0.671205
   13.000000    0.501389    0.687056    0.602795
   13.500000    0.537629    0.603400    0.607875
   14.000000    0.582183    0.543552    0.693976
   14.500000    0.561365    0.526279    0.617398
   15.000000    0.493469    0.557680    0.578046
   15.500000    0.462963    0.522642    0.524973
   16.000000    0.517335    0.479216    0.487255
   16.500000    0.455811    0.413485    0.427765
   17.000000    0.391774    0.342353    0.356319
   17.500000    0.292940    0.263506    0.265700
   18.000000    0.232044    0.240503    0.227254
   18.500000    0.260947    0.267538    0.325371
   19.000000    0.327557    0.317970    0.372178
   19.500000    0.376847    0.381262    0.378200
   20.000000    0.458522    0.461992    0.413695
   20.500000    0.470565    0.487196    0.474430
   21.000000    0.530738    0.569093    0.589736
   21.500000    0.554017    0.649581    0.630740
   22.000000    0.646531    0.703706    0.672109
   22.500000    0.638788    0.578555    0.621211
   23.000000    0.484694    0.442870    0.454594
   23.500000    0.372535    0.333565    0.344509
```

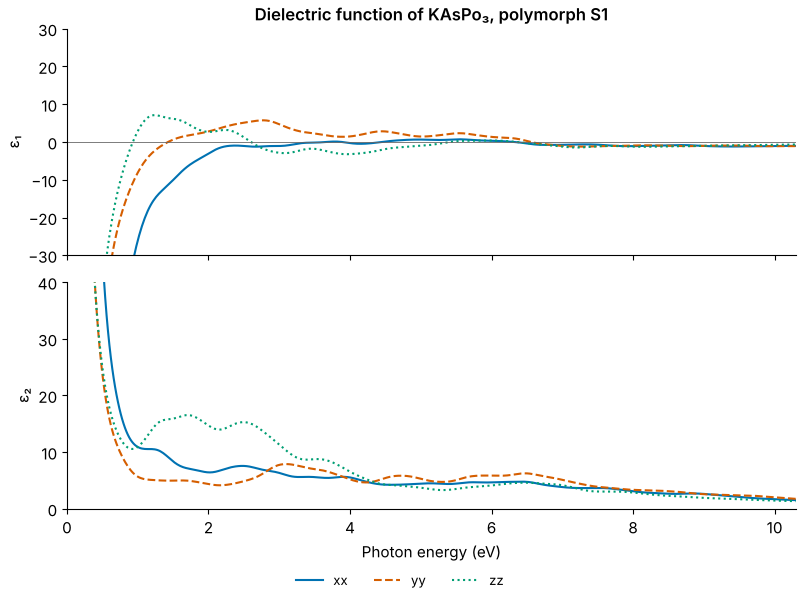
The real (top) and imaginary (bottom) diagonal parts of the dielectric tensor from independent transitions in r²SCAN+rVV10, with the free electrons' term. It is drawn from 0.1 eV, with the scales cut.

The table gives the tensor that results, in the axes above, each value as a mean over 0.02 eV. The complex index is n + ik = √ε, the absorption coefficient is α = 4πk/λ, and the reflectance face on is |(√ε − 1)/(√ε + 1)|². In the table n, k and α are those of the mean of the tensor's diagonal, and R is the mean over its three principal polarisations.

| Energy (eV) | ε₁ xx | ε₁ yy | ε₁ zz | ε₂ xx | ε₂ yy | ε₂ zz | n | k | α (1/µm) | R (%) |
| --- | --- | --- | --- | --- | --- | --- | --- | --- | --- | --- |
| 0.2 | -624.76 | -264.57 | -257.44 | 374.54 | 166.44 | 164.02 | 5.764 | 20.383 | 41.32 | 81.5 |
| 0.3 | -315.80 | -130.40 | -121.37 | 150.60 | 69.75 | 68.18 | 3.394 | 14.167 | 43.08 | 80.3 |
| 0.4 | -190.82 | -77.44 | -67.55 | 77.98 | 38.65 | 38.51 | 2.384 | 10.845 | 43.97 | 78.6 |
| 0.5 | -126.09 | -50.67 | -40.74 | 45.20 | 23.84 | 25.01 | 1.801 | 8.703 | 44.10 | 76.5 |
| 0.6 | -87.59 | -34.54 | -24.89 | 28.88 | 15.89 | 17.82 | 1.459 | 7.151 | 43.49 | 74.5 |
| 0.7 | -63.15 | -24.17 | -14.53 | 20.13 | 11.50 | 13.79 | 1.269 | 5.963 | 42.31 | 72.9 |
| 0.8 | -46.59 | -17.25 | -7.16 | 15.01 | 8.73 | 11.52 | 1.174 | 5.004 | 40.58 | 71.5 |
| 0.9 | -34.71 | -12.16 | -1.49 | 12.17 | 6.80 | 10.58 | 1.177 | 4.184 | 38.16 | 69.9 |
| 1.0 | -26.14 | -8.15 | 2.84 | 10.91 | 5.67 | 10.91 | 1.311 | 3.493 | 35.41 | 67.7 |
| 1.1 | -20.14 | -5.13 | 5.72 | 10.55 | 5.21 | 12.23 | 1.560 | 2.991 | 33.35 | 64.2 |
| 1.2 | -16.17 | -2.99 | 7.00 | 10.53 | 5.08 | 13.97 | 1.817 | 2.712 | 32.98 | 60.2 |
| 1.3 | -13.69 | -1.45 | 6.94 | 10.26 | 5.01 | 15.27 | 1.975 | 2.576 | 33.95 | 56.5 |
| 1.4 | -11.90 | -0.29 | 6.43 | 9.43 | 4.96 | 15.73 | 2.038 | 2.463 | 34.95 | 53.5 |
| 1.5 | -10.08 | 0.61 | 6.14 | 8.36 | 4.96 | 15.90 | 2.084 | 2.336 | 35.51 | 51.0 |
| 1.6 | -8.20 | 1.25 | 5.74 | 7.55 | 4.99 | 16.27 | 2.146 | 2.238 | 36.29 | 48.6 |
| 1.7 | -6.55 | 1.68 | 4.86 | 7.13 | 4.96 | 16.53 | 2.184 | 2.184 | 37.63 | 46.4 |
| 1.8 | -5.25 | 2.01 | 3.80 | 6.88 | 4.81 | 16.26 | 2.180 | 2.137 | 38.98 | 44.3 |
| 1.9 | -4.16 | 2.37 | 3.00 | 6.61 | 4.58 | 15.54 | 2.159 | 2.063 | 39.73 | 42.1 |
| 2.0 | -3.05 | 2.79 | 2.68 | 6.42 | 4.35 | 14.69 | 2.159 | 1.964 | 39.82 | 39.6 |
| 2.1 | -2.03 | 3.30 | 2.82 | 6.53 | 4.17 | 14.07 | 2.206 | 1.871 | 39.83 | 37.3 |
| 2.2 | -1.33 | 3.86 | 3.14 | 6.89 | 4.15 | 14.04 | 2.287 | 1.828 | 40.76 | 36.2 |
| 2.3 | -1.02 | 4.37 | 3.06 | 7.26 | 4.30 | 14.55 | 2.356 | 1.847 | 43.07 | 36.4 |
| 2.4 | -0.96 | 4.77 | 2.36 | 7.50 | 4.55 | 15.09 | 2.381 | 1.900 | 46.21 | 37.1 |
| 2.5 | -1.06 | 5.10 | 1.24 | 7.55 | 4.85 | 15.29 | 2.362 | 1.954 | 49.51 | 38.0 |
| 2.6 | -1.21 | 5.40 | -0.01 | 7.39 | 5.21 | 15.02 | 2.313 | 1.990 | 52.45 | 38.8 |
| 2.7 | -1.24 | 5.65 | -1.14 | 7.07 | 5.72 | 14.33 | 2.258 | 2.002 | 54.78 | 39.4 |
| 2.8 | -1.14 | 5.72 | -1.97 | 6.80 | 6.45 | 13.38 | 2.212 | 2.006 | 56.94 | 39.9 |
| 2.9 | -1.07 | 5.38 | -2.53 | 6.60 | 7.23 | 12.37 | 2.161 | 2.020 | 59.38 | 40.3 |
| 3.0 | -1.07 | 4.69 | -2.87 | 6.32 | 7.74 | 11.32 | 2.087 | 2.027 | 61.63 | 40.4 |
| 3.1 | -0.95 | 3.93 | -2.94 | 5.94 | 7.88 | 10.26 | 2.005 | 2.002 | 62.90 | 40.0 |
| 3.2 | -0.64 | 3.27 | -2.68 | 5.66 | 7.76 | 9.34 | 1.945 | 1.950 | 63.24 | 38.9 |
| 3.3 | -0.34 | 2.78 | -2.21 | 5.60 | 7.48 | 8.79 | 1.919 | 1.899 | 63.52 | 37.7 |
| 3.4 | -0.20 | 2.48 | -1.84 | 5.63 | 7.20 | 8.66 | 1.912 | 1.873 | 64.55 | 36.9 |
| 3.5 | -0.16 | 2.24 | -1.82 | 5.58 | 7.00 | 8.75 | 1.897 | 1.874 | 66.48 | 36.7 |
| 3.6 | -0.09 | 1.94 | -2.14 | 5.48 | 6.80 | 8.72 | 1.858 | 1.884 | 68.74 | 36.8 |
| 3.7 | 0.04 | 1.64 | -2.58 | 5.44 | 6.49 | 8.43 | 1.802 | 1.884 | 70.63 | 36.8 |
| 3.8 | 0.11 | 1.44 | -2.97 | 5.53 | 6.08 | 7.91 | 1.739 | 1.871 | 72.06 | 36.8 |
| 3.9 | -0.03 | 1.37 | -3.20 | 5.63 | 5.63 | 7.24 | 1.669 | 1.846 | 72.99 | 36.9 |
| 4.0 | -0.30 | 1.46 | -3.23 | 5.52 | 5.18 | 6.53 | 1.597 | 1.799 | 72.94 | 36.6 |
| 4.1 | -0.47 | 1.73 | -3.10 | 5.22 | 4.82 | 5.91 | 1.540 | 1.727 | 71.76 | 35.8 |
| 4.2 | -0.46 | 2.12 | -2.90 | 4.86 | 4.65 | 5.37 | 1.510 | 1.642 | 69.91 | 34.8 |
| 4.3 | -0.33 | 2.52 | -2.64 | 4.56 | 4.71 | 4.87 | 1.511 | 1.560 | 67.99 | 33.8 |
| 4.4 | -0.12 | 2.79 | -2.27 | 4.35 | 5.02 | 4.48 | 1.541 | 1.497 | 66.76 | 32.7 |
| 4.5 | 0.11 | 2.78 | -1.88 | 4.24 | 5.42 | 4.26 | 1.580 | 1.469 | 66.99 | 31.7 |
| 4.6 | 0.31 | 2.54 | -1.60 | 4.23 | 5.72 | 4.17 | 1.603 | 1.468 | 68.42 | 31.1 |
| 4.7 | 0.45 | 2.20 | -1.42 | 4.25 | 5.83 | 4.08 | 1.605 | 1.471 | 70.07 | 30.7 |
| 4.8 | 0.56 | 1.86 | -1.27 | 4.30 | 5.78 | 3.97 | 1.594 | 1.469 | 71.46 | 30.3 |
| 4.9 | 0.62 | 1.58 | -1.14 | 4.37 | 5.59 | 3.85 | 1.576 | 1.459 | 72.48 | 29.9 |
| 5.0 | 0.63 | 1.44 | -1.01 | 4.44 | 5.28 | 3.71 | 1.556 | 1.438 | 72.88 | 29.3 |
| 5.1 | 0.60 | 1.49 | -0.86 | 4.48 | 4.98 | 3.53 | 1.543 | 1.404 | 72.59 | 28.5 |
| 5.2 | 0.54 | 1.65 | -0.62 | 4.47 | 4.80 | 3.37 | 1.544 | 1.364 | 71.89 | 27.4 |
| 5.3 | 0.53 | 1.87 | -0.32 | 4.40 | 4.73 | 3.29 | 1.564 | 1.324 | 71.14 | 26.2 |
| 5.4 | 0.61 | 2.11 | -0.02 | 4.36 | 4.80 | 3.34 | 1.607 | 1.297 | 71.00 | 25.3 |
| 5.5 | 0.69 | 2.30 | 0.20 | 4.43 | 5.05 | 3.49 | 1.661 | 1.302 | 72.58 | 25.2 |
| 5.6 | 0.68 | 2.28 | 0.30 | 4.57 | 5.41 | 3.67 | 1.699 | 1.340 | 76.05 | 25.9 |
| 5.7 | 0.57 | 2.06 | 0.33 | 4.67 | 5.70 | 3.81 | 1.704 | 1.386 | 80.05 | 26.7 |
| 5.8 | 0.44 | 1.79 | 0.33 | 4.67 | 5.82 | 3.89 | 1.692 | 1.417 | 83.29 | 27.3 |
| 5.9 | 0.37 | 1.54 | 0.37 | 4.64 | 5.86 | 3.97 | 1.680 | 1.435 | 85.84 | 27.6 |
| 6.0 | 0.33 | 1.34 | 0.39 | 4.65 | 5.85 | 4.10 | 1.674 | 1.453 | 88.38 | 27.9 |
| 6.1 | 0.26 | 1.21 | 0.35 | 4.69 | 5.82 | 4.26 | 1.669 | 1.475 | 91.22 | 28.4 |
| 6.2 | 0.15 | 1.12 | 0.25 | 4.73 | 5.86 | 4.40 | 1.663 | 1.502 | 94.41 | 29.1 |
| 6.3 | 0.02 | 1.00 | 0.10 | 4.75 | 6.01 | 4.51 | 1.655 | 1.538 | 98.21 | 29.9 |
| 6.4 | -0.15 | 0.71 | -0.09 | 4.78 | 6.19 | 4.58 | 1.634 | 1.586 | 102.87 | 31.1 |
| 6.5 | -0.40 | 0.26 | -0.30 | 4.75 | 6.24 | 4.59 | 1.589 | 1.635 | 107.68 | 32.4 |
| 6.6 | -0.64 | -0.18 | -0.50 | 4.57 | 6.07 | 4.54 | 1.523 | 1.662 | 111.15 | 33.4 |
| 6.7 | -0.76 | -0.47 | -0.67 | 4.32 | 5.82 | 4.46 | 1.462 | 1.664 | 112.98 | 33.9 |
| 6.8 | -0.78 | -0.67 | -0.82 | 4.11 | 5.59 | 4.39 | 1.415 | 1.661 | 114.46 | 34.2 |
| 6.9 | -0.77 | -0.88 | -1.02 | 3.96 | 5.37 | 4.31 | 1.368 | 1.662 | 116.20 | 34.6 |
| 7.0 | -0.76 | -1.06 | -1.23 | 3.82 | 5.10 | 4.15 | 1.315 | 1.656 | 117.51 | 35.1 |
| 7.1 | -0.71 | -1.17 | -1.40 | 3.72 | 4.81 | 3.90 | 1.263 | 1.639 | 117.94 | 35.3 |
| 7.2 | -0.66 | -1.22 | -1.47 | 3.66 | 4.53 | 3.59 | 1.218 | 1.612 | 117.66 | 35.3 |
| 7.3 | -0.64 | -1.23 | -1.41 | 3.64 | 4.28 | 3.30 | 1.184 | 1.580 | 116.90 | 35.0 |
| 7.4 | -0.66 | -1.19 | -1.27 | 3.65 | 4.05 | 3.11 | 1.164 | 1.548 | 116.07 | 34.4 |
| 7.5 | -0.72 | -1.12 | -1.14 | 3.66 | 3.87 | 3.04 | 1.155 | 1.525 | 115.95 | 33.9 |
| 7.6 | -0.84 | -1.07 | -1.07 | 3.64 | 3.75 | 3.02 | 1.145 | 1.517 | 116.84 | 33.7 |
| 7.7 | -0.97 | -1.05 | -1.05 | 3.55 | 3.65 | 3.03 | 1.125 | 1.514 | 118.12 | 33.9 |
| 7.8 | -1.07 | -1.03 | -1.09 | 3.39 | 3.53 | 3.01 | 1.099 | 1.507 | 119.12 | 34.2 |
| 7.9 | -1.10 | -0.99 | -1.17 | 3.23 | 3.41 | 2.96 | 1.071 | 1.495 | 119.66 | 34.4 |
| 8.0 | -1.10 | -0.93 | -1.24 | 3.08 | 3.33 | 2.86 | 1.045 | 1.478 | 119.82 | 34.5 |
| 8.1 | -1.07 | -0.89 | -1.27 | 2.94 | 3.29 | 2.72 | 1.024 | 1.459 | 119.78 | 34.4 |
| 8.2 | -1.03 | -0.90 | -1.27 | 2.84 | 3.27 | 2.58 | 1.006 | 1.441 | 119.75 | 34.3 |
| 8.3 | -0.98 | -0.93 | -1.25 | 2.77 | 3.23 | 2.46 | 0.990 | 1.425 | 119.89 | 34.2 |
| 8.4 | -0.95 | -0.97 | -1.20 | 2.71 | 3.17 | 2.36 | 0.973 | 1.410 | 120.04 | 34.1 |
| 8.5 | -0.91 | -1.00 | -1.16 | 2.65 | 3.10 | 2.28 | 0.959 | 1.394 | 120.10 | 33.9 |
| 8.6 | -0.85 | -1.05 | -1.13 | 2.62 | 3.02 | 2.21 | 0.947 | 1.381 | 120.38 | 33.7 |
| 8.7 | -0.83 | -1.09 | -1.12 | 2.65 | 2.91 | 2.14 | 0.935 | 1.373 | 121.05 | 33.8 |
| 8.8 | -0.87 | -1.10 | -1.10 | 2.68 | 2.78 | 2.06 | 0.918 | 1.365 | 121.79 | 34.0 |
| 8.9 | -0.96 | -1.07 | -1.07 | 2.68 | 2.65 | 1.98 | 0.899 | 1.356 | 122.33 | 34.2 |
| 9.0 | -1.05 | -1.02 | -1.02 | 2.62 | 2.57 | 1.91 | 0.880 | 1.344 | 122.61 | 34.3 |
| 9.1 | -1.13 | -0.98 | -0.98 | 2.52 | 2.52 | 1.86 | 0.863 | 1.331 | 122.78 | 34.3 |
| 9.2 | -1.17 | -0.96 | -0.94 | 2.41 | 2.48 | 1.81 | 0.846 | 1.319 | 123.00 | 34.4 |
| 9.3 | -1.20 | -0.95 | -0.92 | 2.30 | 2.43 | 1.77 | 0.829 | 1.307 | 123.24 | 34.5 |
| 9.4 | -1.21 | -0.94 | -0.90 | 2.18 | 2.40 | 1.73 | 0.812 | 1.295 | 123.37 | 34.6 |
| 9.5 | -1.20 | -0.95 | -0.89 | 2.07 | 2.37 | 1.68 | 0.796 | 1.282 | 123.49 | 34.8 |
| 9.6 | -1.18 | -0.98 | -0.87 | 1.97 | 2.34 | 1.62 | 0.779 | 1.271 | 123.68 | 35.0 |
| 9.7 | -1.15 | -1.03 | -0.84 | 1.88 | 2.29 | 1.57 | 0.760 | 1.259 | 123.74 | 35.2 |
| 9.8 | -1.11 | -1.08 | -0.80 | 1.80 | 2.21 | 1.52 | 0.741 | 1.244 | 123.57 | 35.3 |
| 9.9 | -1.08 | -1.10 | -0.78 | 1.75 | 2.11 | 1.49 | 0.724 | 1.229 | 123.37 | 35.4 |
| 10.0 | -1.06 | -1.11 | -0.76 | 1.69 | 2.01 | 1.44 | 0.707 | 1.215 | 123.12 | 35.5 |
| 10.1 | -1.05 | -1.11 | -0.73 | 1.63 | 1.93 | 1.40 | 0.689 | 1.199 | 122.72 | 35.6 |
| 10.2 | -1.04 | -1.11 | -0.70 | 1.57 | 1.84 | 1.36 | 0.673 | 1.183 | 122.30 | 35.7 |
| 10.5 | -1.00 | -1.04 | -0.66 | 1.36 | 1.56 | 1.28 | 0.618 | 1.133 | 120.53 | 36.5 |
| 11.0 | -0.76 | -0.85 | -0.55 | 1.05 | 1.22 | 1.08 | 0.552 | 1.012 | 112.87 | 35.6 |
| 11.5 | -0.62 | -0.65 | -0.44 | 0.92 | 1.01 | 0.90 | 0.516 | 0.914 | 106.55 | 34.0 |
| 12.0 | -0.46 | -0.47 | -0.27 | 0.71 | 0.88 | 0.78 | 0.492 | 0.803 | 97.65 | 31.5 |
| 12.5 | -0.25 | -0.32 | -0.15 | 0.60 | 0.76 | 0.67 | 0.488 | 0.694 | 87.90 | 27.6 |
| 13.0 | -0.10 | -0.21 | 0.01 | 0.53 | 0.68 | 0.60 | 0.505 | 0.595 | 78.40 | 23.0 |
| 13.5 | 0.08 | -0.09 | 0.15 | 0.54 | 0.60 | 0.62 | 0.563 | 0.521 | 71.30 | 17.4 |
| 14.0 | 0.11 | 0.04 | 0.16 | 0.58 | 0.55 | 0.68 | 0.597 | 0.505 | 71.69 | 15.2 |
| 14.5 | 0.15 | 0.15 | 0.16 | 0.55 | 0.53 | 0.63 | 0.610 | 0.467 | 68.63 | 13.2 |
| 15.0 | 0.22 | 0.19 | 0.21 | 0.49 | 0.55 | 0.57 | 0.626 | 0.432 | 65.62 | 11.6 |
| 15.5 | 0.32 | 0.23 | 0.27 | 0.48 | 0.52 | 0.52 | 0.652 | 0.388 | 61.01 | 9.6 |
| 16.0 | 0.31 | 0.22 | 0.22 | 0.54 | 0.49 | 0.49 | 0.638 | 0.396 | 64.23 | 10.3 |
| 16.5 | 0.30 | 0.26 | 0.29 | 0.44 | 0.41 | 0.43 | 0.632 | 0.338 | 56.57 | 9.1 |
| 17.0 | 0.30 | 0.31 | 0.33 | 0.37 | 0.34 | 0.35 | 0.628 | 0.281 | 48.40 | 8.1 |
| 17.5 | 0.37 | 0.40 | 0.41 | 0.28 | 0.26 | 0.27 | 0.661 | 0.205 | 36.35 | 5.7 |
| 18.0 | 0.51 | 0.52 | 0.55 | 0.22 | 0.24 | 0.23 | 0.741 | 0.156 | 28.39 | 3.0 |
| 18.5 | 0.63 | 0.63 | 0.67 | 0.26 | 0.27 | 0.32 | 0.823 | 0.173 | 32.35 | 1.9 |
| 19.0 | 0.70 | 0.70 | 0.67 | 0.32 | 0.31 | 0.36 | 0.853 | 0.195 | 37.55 | 1.7 |
| 19.5 | 0.72 | 0.75 | 0.69 | 0.38 | 0.38 | 0.37 | 0.876 | 0.217 | 42.90 | 1.8 |
| 20.0 | 0.74 | 0.75 | 0.75 | 0.47 | 0.46 | 0.42 | 0.898 | 0.250 | 50.62 | 2.0 |
| 20.5 | 0.71 | 0.74 | 0.78 | 0.48 | 0.50 | 0.48 | 0.905 | 0.270 | 56.15 | 2.2 |
| 21.0 | 0.72 | 0.75 | 0.77 | 0.53 | 0.57 | 0.59 | 0.917 | 0.306 | 65.17 | 2.7 |
| 21.5 | 0.68 | 0.68 | 0.66 | 0.56 | 0.66 | 0.64 | 0.891 | 0.347 | 75.57 | 3.6 |
| 22.0 | 0.63 | 0.55 | 0.57 | 0.64 | 0.69 | 0.67 | 0.857 | 0.389 | 86.72 | 4.8 |
| 22.5 | 0.45 | 0.37 | 0.44 | 0.64 | 0.58 | 0.62 | 0.762 | 0.402 | 91.70 | 6.7 |
| 23.0 | 0.38 | 0.37 | 0.35 | 0.48 | 0.44 | 0.45 | 0.692 | 0.332 | 77.36 | 6.9 |
| 23.5 | 0.42 | 0.40 | 0.40 | 0.36 | 0.33 | 0.34 | 0.687 | 0.252 | 59.96 | 5.6 |

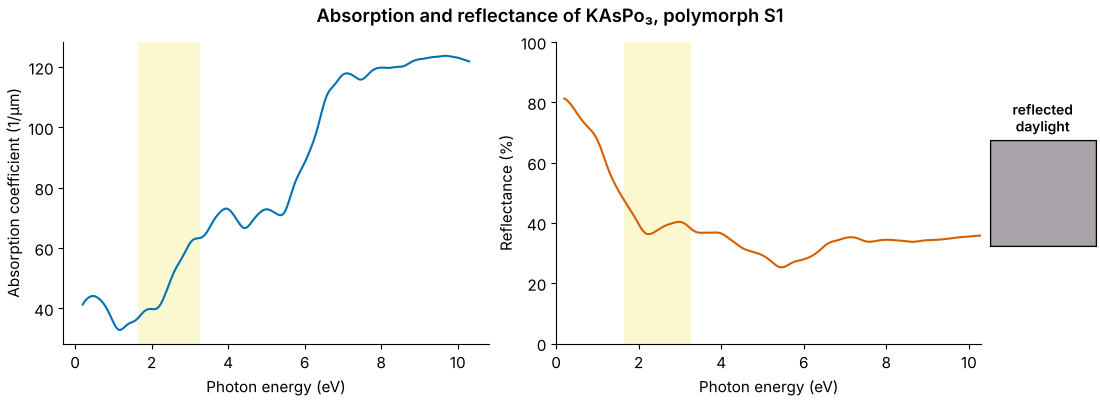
The absorption coefficient of the mean permittivity (left), and the reflectance face on as a mean over polarisations, smoothed by 0.05 eV (middle). Yellow marks the visible range. The square is the colour of reflected daylight.

Reflected daylight has the CIELAB coordinates L* 67, a* 4, b* -3, which is grey.

These are the most prominent peaks of the mean ε₂ between bands below 10 eV, after smoothing by 0.1 eV.

| Energy (eV) | ε₂ |
| --- | --- |
| 1.42 | 9.19 |
| 6.44 | 5.14 |

### Energy loss and films

A fast electron loses energy in proportion to −Im(1/ε), which peaks at a plasmon, where ε₁ passes through zero. A peak at which ε₁ stays far from zero comes from transitions between bands, and the main plasmon can lie above the range shown. Local fields, which are left out, move such peaks.

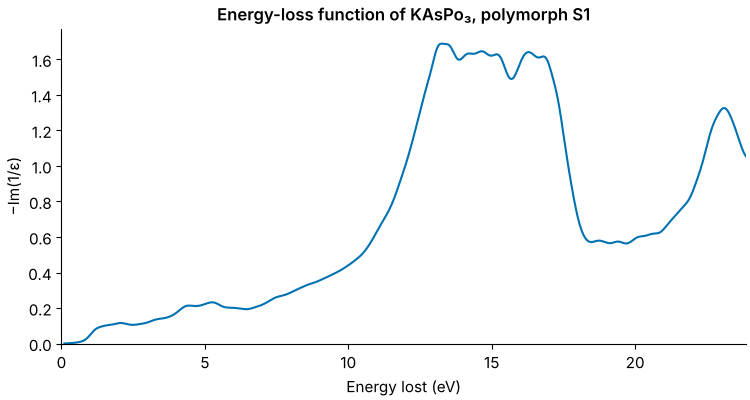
The loss function of the mean permittivity, as fast electrons would see it at small angles, smoothed by 0.1 eV.

| Peak (eV) | −Im(1/ε) | ε₁ there | ε₂ there |
| --- | --- | --- | --- |
| 13.26 | 1.69 | 0.00 | 0.59 |
| 23.10 | 1.33 | 0.37 | 0.43 |

A free-standing film of thickness d passes the share |(1 − r²) e^(iδ) / (1 − r² e^(2iδ))|² of the light, with r = (√ε − 1)/(√ε + 1) and δ = 2π √ε d/λ. The table gives it in %, for the mean permittivity.

| Wavelength (nm) | 5 nm | 20 nm | 50 nm |
| --- | --- | --- | --- |
| 193 | 49.0 | 10.8 | 0.5 |
| 248 | 60.5 | 20.0 | 2.6 |
| 355 | 57.7 | 18.4 | 2.9 |
| 405 | 57.4 | 18.4 | 3.2 |
| 486 | 59.3 | 20.6 | 4.9 |
| 589 | 67.2 | 28.2 | 8.7 |
| 656 | 67.8 | 28.7 | 8.7 |
| 1064 | 76.1 | 38.1 | 12.9 |
| 1550 | 76.0 | 30.3 | 6.7 |
| 2500 | 60.1 | 14.0 | 2.2 |

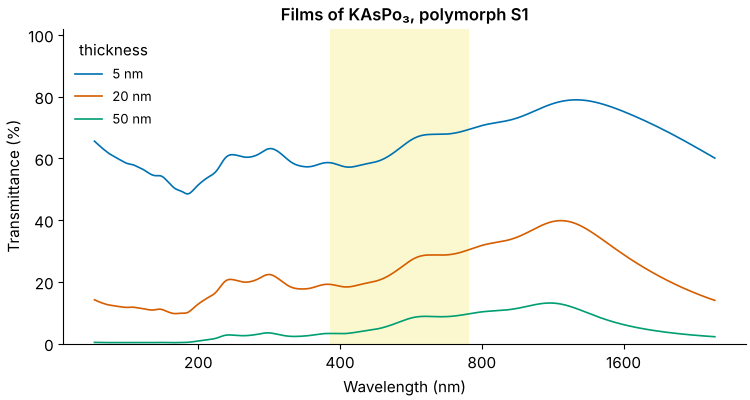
The transmittance of free-standing films of fine grains. Yellow marks the visible range.

### Error bars

Each value was found again on each mesh alone. Its error bar is their standard deviation. The meshes are close to each other, so that covers only part of the sampling's error, and not the smearing, the functional or the assumed damping. Every mesh has the carriers' plasma energies, whose own error is left out.

|  | Value | 5×5×4 | 6×6×4 | 6×7×5 | ± |
| --- | --- | --- | --- | --- | --- |
| Plasma edge along x, where ε₁ first rises through zero (eV) | 3.67 | 4.42 | 3.64 | 3.69 | 0.44 |
| Plasma edge along y, where ε₁ first rises through zero (eV) | 1.43 | 1.50 | 1.42 | 1.39 | 0.05 |
| Plasma edge along z, where ε₁ first rises through zero (eV) | 0.93 | 0.99 | 0.89 | 0.92 | 0.05 |
| Reflectance at 193 nm (%) | 31.4 | 32.2 | 31.1 | 31.0 | 0.7 |
| Reflectance at 450 nm (%) | 39.7 | 39.6 | 39.8 | 39.7 | 0.1 |
| Reflectance at 589 nm (%) | 37.2 | 38.3 | 35.9 | 37.4 | 1.2 |
| Reflectance at 1550 nm (%) | 71.5 | 71.6 | 71.7 | 71.4 | 0.2 |

### Limits

n, k, α, the loss function and the films use the plain mean of ε, which is rough wherever ε₁ has unlike signs along the axes.

Further known sources of error: the mesh of k-points or wave vectors.
